# The search for the structures of Li2Cr2AsBr5

The nominal charges in Li2Cr2AsBr5 are Li +1, Cr +3, As -3 and Br -1. A search relaxed 35415 starts, in cells of up to 60 atoms, and found 3800 distinct states, numbered from the lowest. These energies come from a learned interatomic potential, not from DFT, and are for static structures at zero pressure. They are in meV per atom above the lowest state. A structure is given by its space group, its conventional cell in Å and degrees, and one atom of each site, with its Wyckoff position and fractional coordinates. Wave vectors and meshes refer to the primitive cell that was calculated, which isn't always the one printed. An atom's neighbours are those within 1.2 times the distance of its nearest, with each distance scaled by the two atoms' covalent radii, and any within the sum of those radii.

## The course of the search

Of the states, 68 lie within 5 meV/atom of the lowest, 241 within 10, 1002 within 25, 2119 within 50 and 2971 within 100. After the first search, 3 more lineages each began from starts of their own, and then all were merged. Before the merger the first search ended at +0.2 meV/atom, and the others at +10.8, 0.0 and +0.2. No start reached the lowest state directly: it came from changing or reordering another. Within 50 meV/atom of it, starts reached 2108 states, 1577 of them only once and 136 twice. By the Chao1 estimate about 9071 more in that range were missed.

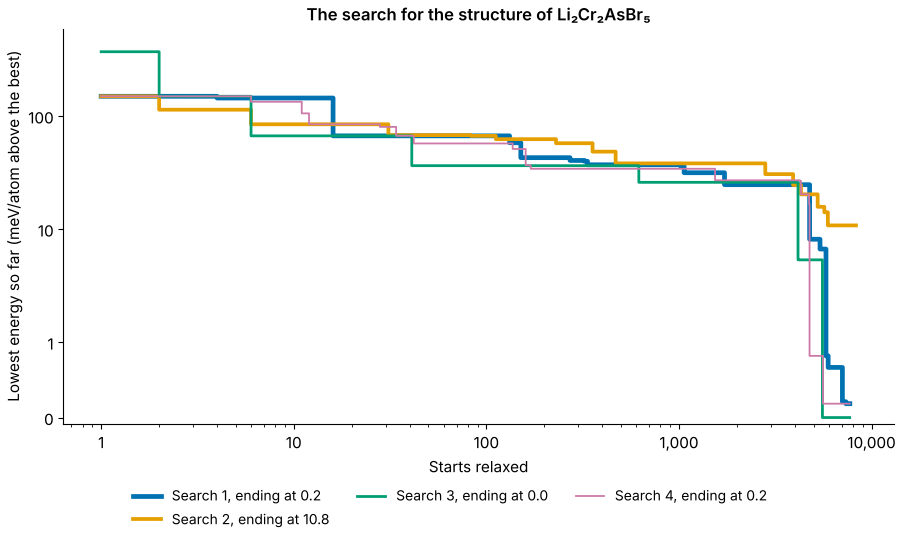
The lowest energy against the number of starts in 4 independent searches, which ended at 0.2, 10.8, 0.0 and 0.2 meV/atom above the lowest state. They were then merged, and 3,960 more starts, not shown, found nothing lower. The energy axis is linear up to 1 meV/atom and logarithmic above.

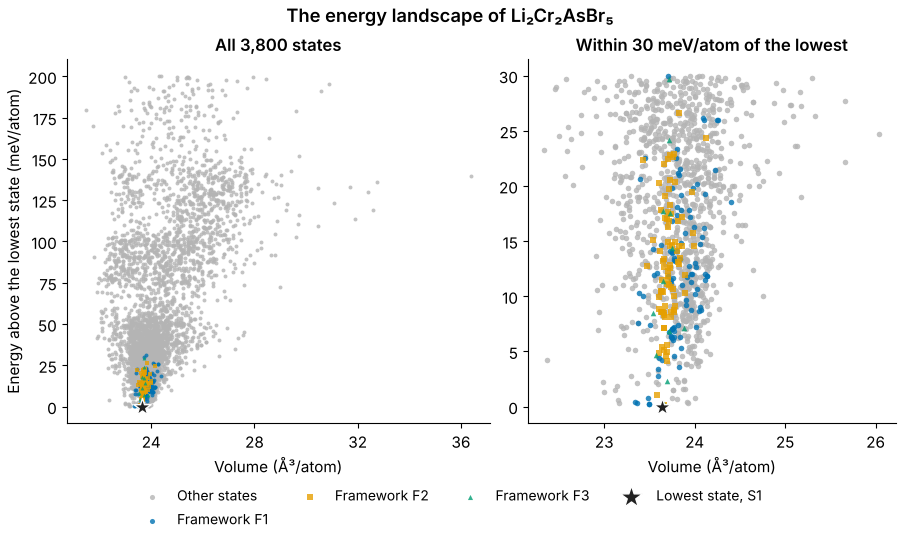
The energy and volume of the 3,800 states that the search relaxed fully, of which 1,253 lie within 30 meV/atom of the lowest. The lowest, S1, has space group P1 and 23.64 Å³/atom. Only the lower starts were followed to the end, so high states are under-counted. A framework's colour marks any state that loosely matches its geometry, in a cell of any size.

## The low-lying structures

S1, with 20 atoms in the cell that was calculated:
P1; a 3.637, b 7.436, c 17.523, α 85.9, β 89.9, γ 90.0
Li 0.020 0.369 0.710
Li 0.522 0.130 0.536
Li 0.021 0.856 0.692
Li 0.521 0.643 0.548
Cr 0.520 0.079 0.863
Cr 0.518 0.769 0.141
Cr 0.023 0.419 0.378
Cr 0.017 0.224 0.111
As 0.517 0.433 0.173
As 0.018 0.560 0.076
Br 0.518 0.056 0.036
Br 0.521 0.113 0.700
Br 0.520 0.611 0.700
Br 0.020 0.318 0.866
Br 0.022 0.888 0.539
Br 0.020 0.842 0.867
Br 0.022 0.386 0.539
Br 0.018 0.940 0.213
Br 0.523 0.655 0.373
Br 0.523 0.184 0.371
Li has 6 Br at 2.56–3.07 Å; Cr has 5 or 6 As/Br at 2.52–3.03 Å; As–As contacts of 2.62 Å.
Volume 23.64 Å³/atom. Energy 0.0 meV/atom.
By those neighbours, the Li polyhedra share corners and edges with one another and form sheets; the Cr polyhedra share corners and edges with one another and form chains and sheets. All the bonds between cations and anions together form sheets.

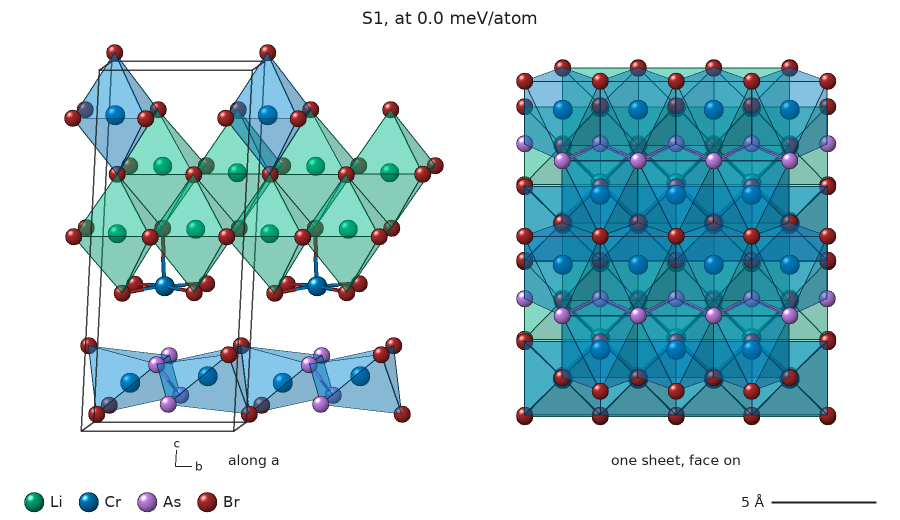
S1, at 0.0 meV/atom, seen along a (left) and as one sheet, face on (right), with its conventional cell outlined. Polyhedra are drawn round Li and Cr where four to nine neighbours enclose it.

S2, with 20 atoms in the cell that was calculated:
P1; a 3.644, b 10.646, c 12.600, α 95.1, β 98.3, γ 99.8
Li 0.091 0.845 0.683
Li 0.839 0.592 0.432
Li 0.591 0.345 0.183
Li 0.343 0.098 0.934
Cr 0.250 0.661 0.184
Cr 0.932 0.029 0.183
Cr 0.454 0.542 0.714
Cr 0.727 0.149 0.653
As 0.824 0.378 0.617
As 0.357 0.312 0.750
Br 0.071 0.670 0.822
Br 0.458 0.700 0.564
Br 0.109 0.021 0.545
Br 0.216 0.459 0.319
Br 0.637 0.555 0.065
Br 0.867 0.781 0.300
Br 0.723 0.991 0.803
Br 0.315 0.909 0.066
Br 0.966 0.231 0.048
Br 0.545 0.135 0.302
Li has 5 or 6 Br at 2.61–2.79 Å; Cr has 5 or 6 As/Br at 2.50–2.85 Å; As–As contacts of 2.61 Å.
Volume 23.66 Å³/atom. Energy +0.2 meV/atom.
By those neighbours, the Li polyhedra share corners and edges with one another and form sheets; the Cr polyhedra share edges with one another and form chains. All the bonds between cations and anions together form a three-dimensional network.

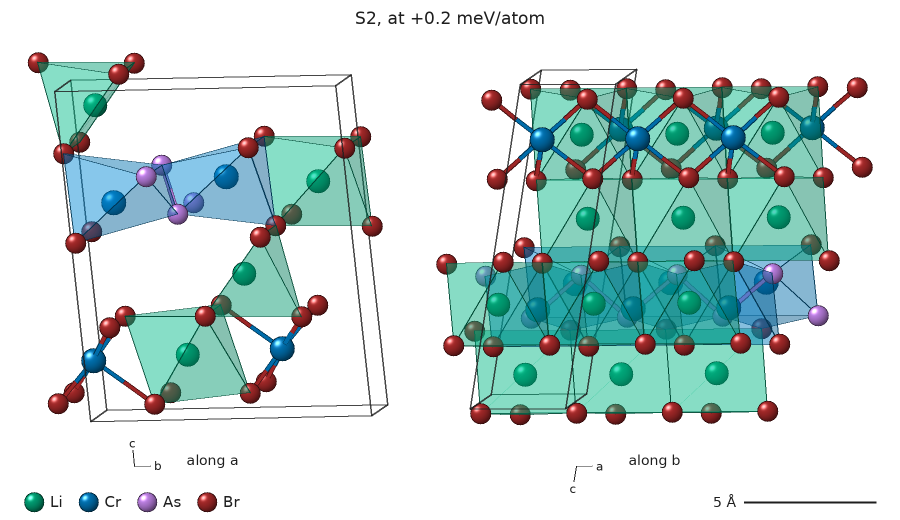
S2, at +0.2 meV/atom, seen along a (left) and along b (right), with its conventional cell outlined. Polyhedra are drawn round Li and Cr where four to nine neighbours enclose it.

S3, with 40 atoms in the cell that was calculated:
P1; a 3.634, b 7.429, c 34.905, α 85.8, β 89.9, γ 90.0
Li 0.502 0.776 0.846
Li 0.003 0.557 0.767
Li 0.502 0.258 0.854
Li 0.003 0.039 0.775
Li 0.496 0.776 0.356
Li 0.997 0.538 0.268
Li 0.496 0.263 0.349
Li 0.997 0.050 0.277
Cr 0.001 0.492 0.932
Cr 0.995 0.680 0.569
Cr 0.504 0.322 0.689
Cr 0.495 0.130 0.554
Cr 0.994 0.485 0.434
Cr 0.005 0.682 0.066
Cr 0.499 0.828 0.191
Cr 0.505 0.137 0.051
As 0.994 0.341 0.586
As 0.495 0.469 0.538
As 0.005 0.346 0.084
As 0.506 0.474 0.035
Br 0.996 0.964 0.517
Br 0.002 0.517 0.851
Br 0.002 0.018 0.851
Br 0.501 0.726 0.936
Br 0.503 0.297 0.770
Br 0.501 0.254 0.934
Br 0.503 0.797 0.770
Br 0.495 0.845 0.607
Br 0.004 0.560 0.687
Br 0.004 0.088 0.686
Br 0.005 0.968 0.015
Br 0.996 0.519 0.354
Br 0.996 0.017 0.354
Br 0.494 0.721 0.438
Br 0.497 0.296 0.273
Br 0.494 0.249 0.437
Br 0.497 0.794 0.273
Br 0.504 0.850 0.104
Br 0.999 0.589 0.189
Br 0.999 0.065 0.189
Li has 5 or 6 Br at 2.55–3.08 Å (uncounted ones from 3.10); Cr has 5 or 6 As/Br at 2.52–3.03 Å; As–As contacts of 2.62–2.63 Å.
Volume 23.49 Å³/atom. Energy +0.2 meV/atom.
By those neighbours, the Li polyhedra share corners and edges with one another and form sheets; the Cr polyhedra share corners and edges with one another and form chains and sheets. All the bonds between cations and anions together form sheets.

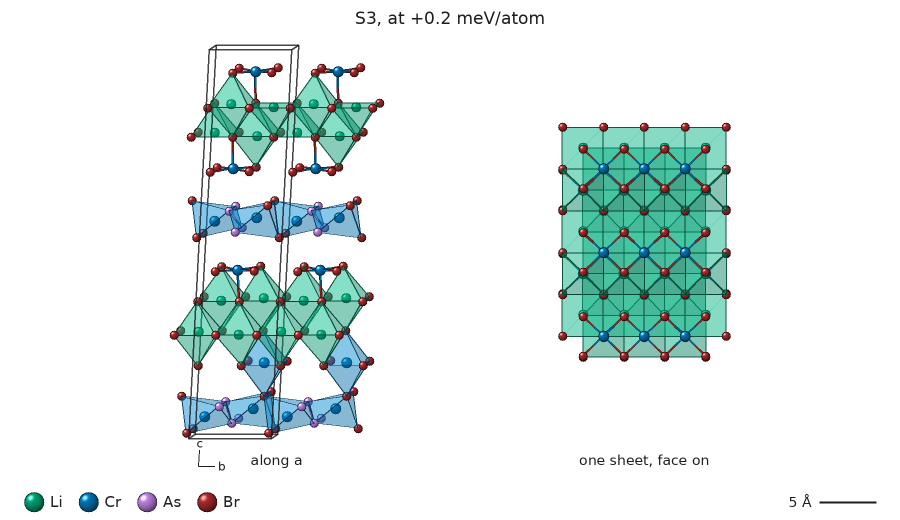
S3, at +0.2 meV/atom, seen along a (left) and as one sheet, face on (right), with its conventional cell outlined. Polyhedra are drawn round Li and Cr where four to nine neighbours enclose it.

S4, with 20 atoms in the cell that was calculated:
P21/m; a 7.588, b 3.642, c 17.136, α 90.0, β 92.1, γ 90.0
Li 2e 0.585 0.750 0.737
Li 2e 0.907 0.250 0.238
Cr 2e 0.357 0.250 0.911
Cr 2e 0.190 0.750 0.418
As 2e 0.058 0.750 0.550
Br 2e 0.405 0.250 0.089
Br 2e 0.576 0.750 0.588
Br 2e 0.664 0.750 0.254
Br 2e 0.124 0.750 0.917
Br 2e 0.151 0.750 0.261
Li has 5 or 6 Br at 2.55–2.99 Å; Cr has 5 or 6 As/Br at 2.50–2.82 Å; As–As contacts of 2.62 Å.
Volume 23.66 Å³/atom. Energy +0.2 meV/atom.
By those neighbours, the Li polyhedra share corners and edges with one another and form sheets; the Cr polyhedra share edges with one another and form chains. All the bonds between cations and anions together form sheets.

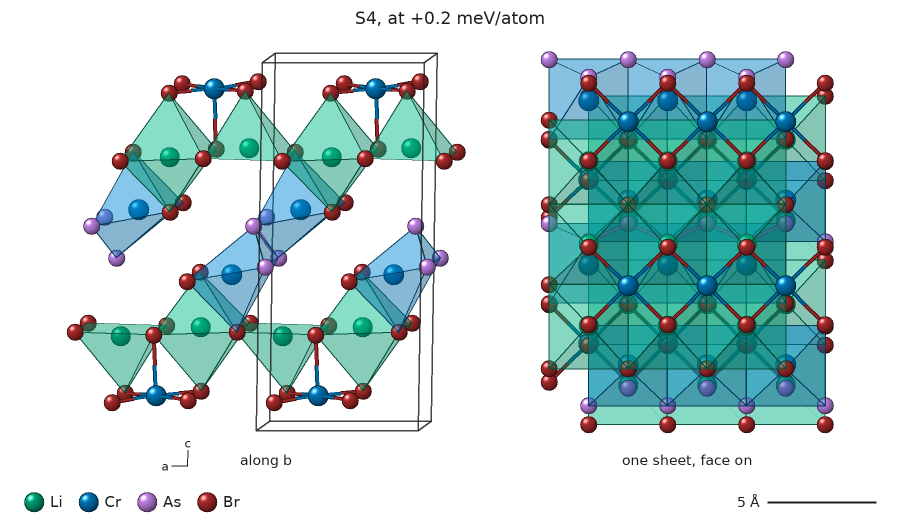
S4, at +0.2 meV/atom, seen along b (left) and as one sheet, face on (right), with its conventional cell outlined. Polyhedra are drawn round Li and Cr where four to nine neighbours enclose it.

S5, with 40 atoms in the cell that was calculated:
P1; a 3.634, b 7.428, c 34.904, α 94.2, β 90.0, γ 90.0
Li 0.335 0.721 0.848
Li 0.835 0.940 0.767
Li 0.335 0.239 0.855
Li 0.835 0.458 0.776
Li 0.336 0.221 0.354
Li 0.836 0.459 0.266
Li 0.336 0.734 0.346
Li 0.836 0.947 0.274
Cr 0.836 0.005 0.934
Cr 0.837 0.318 0.565
Cr 0.335 0.180 0.690
Cr 0.337 0.863 0.550
Cr 0.836 0.513 0.431
Cr 0.834 0.812 0.069
Cr 0.336 0.167 0.189
Cr 0.334 0.362 0.054
As 0.838 0.655 0.583
As 0.337 0.527 0.534
As 0.834 0.151 0.086
As 0.334 0.023 0.037
Br 0.837 0.034 0.514
Br 0.836 0.980 0.853
Br 0.835 0.480 0.853
Br 0.336 0.772 0.938
Br 0.335 0.199 0.772
Br 0.337 0.244 0.936
Br 0.335 0.702 0.772
Br 0.337 0.150 0.603
Br 0.835 0.939 0.688
Br 0.835 0.416 0.689
Br 0.834 0.527 0.017
Br 0.836 0.477 0.351
Br 0.836 0.979 0.350
Br 0.336 0.276 0.435
Br 0.336 0.701 0.270
Br 0.336 0.749 0.434
Br 0.336 0.204 0.270
Br 0.335 0.646 0.106
Br 0.836 0.404 0.185
Br 0.836 0.931 0.187
Li has 5 or 6 Br at 2.55–3.05 Å; Cr has 5 or 6 As/Br at 2.52–3.03 Å; As–As contacts of 2.62 Å.
Volume 23.49 Å³/atom. Energy +0.2 meV/atom.
By those neighbours, the Li polyhedra share corners and edges with one another and form sheets; the Cr polyhedra share corners and edges with one another and form chains and sheets. All the bonds between cations and anions together form sheets.

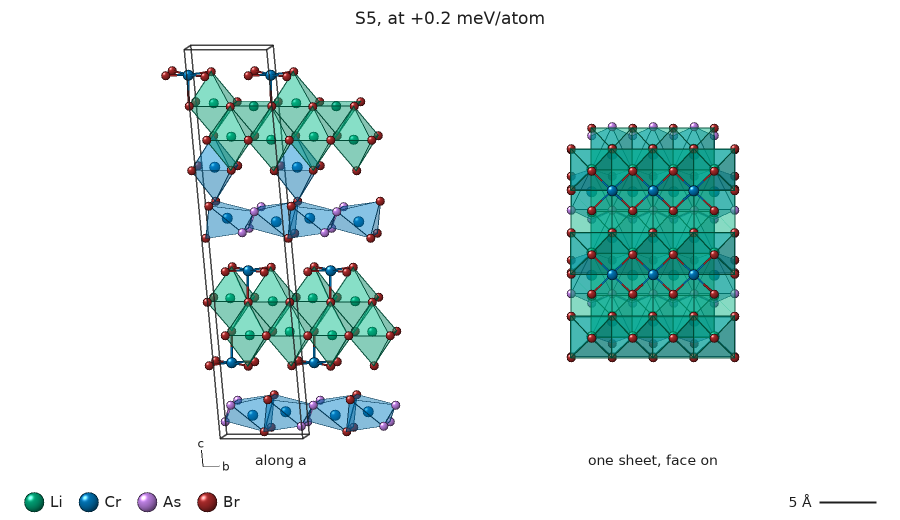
S5, at +0.2 meV/atom, seen along a (left) and as one sheet, face on (right), with its conventional cell outlined. Polyhedra are drawn round Li and Cr where four to nine neighbours enclose it.

S6, with 20 atoms in the cell that was calculated:
Pm; a 7.418, b 3.631, c 17.392, α 90.0, β 94.4, γ 90.0
Li 1b 0.774 0.500 0.306
Li 1a 0.557 0.000 0.467
Li 1b 0.257 0.500 0.289
Li 1a 0.039 0.000 0.450
Cr 1a 0.492 0.000 0.134
Cr 1a 0.681 0.000 0.863
Cr 1b 0.323 0.500 0.622
Cr 1b 0.132 0.500 0.893
As 1a 0.342 0.000 0.829
As 1b 0.471 0.500 0.927
Br 1a 0.967 0.000 0.967
Br 1a 0.516 0.000 0.297
Br 1a 0.017 0.000 0.297
Br 1b 0.725 0.500 0.126
Br 1b 0.297 0.500 0.459
Br 1b 0.253 0.500 0.129
Br 1b 0.797 0.500 0.459
Br 1b 0.846 0.500 0.788
Br 1a 0.561 0.000 0.627
Br 1a 0.089 0.000 0.629
Li has 5 or 6 Br at 2.55–2.96 Å; Cr has 5 or 6 As/Br at 2.52–2.83 Å; As–As contacts of 2.62 Å.
Volume 23.36 Å³/atom. Energy +0.3 meV/atom.
By those neighbours, the Li polyhedra share corners and edges with one another and form sheets; the Cr polyhedra share edges with one another and form chains and sheets. All the bonds between cations and anions together form sheets.

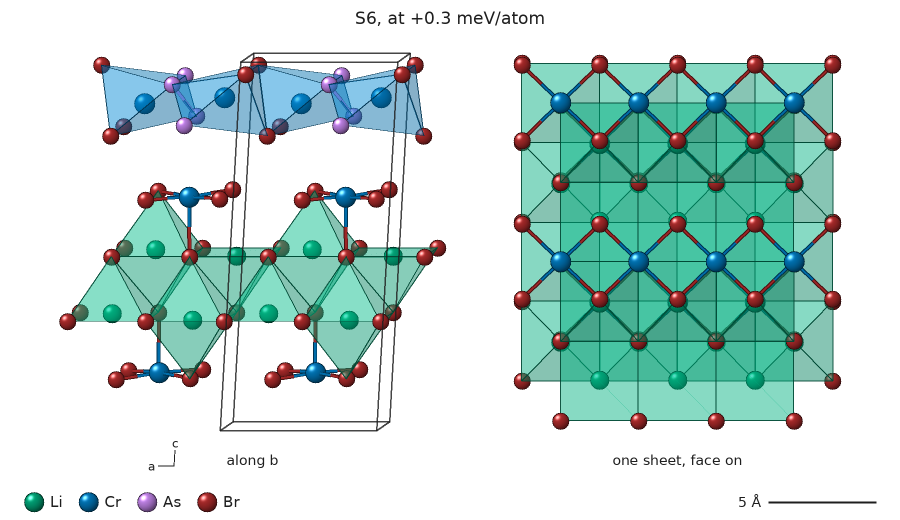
S6, at +0.3 meV/atom, seen along b (left) and as one sheet, face on (right), with its conventional cell outlined. Polyhedra are drawn round Li and Cr where four to nine neighbours enclose it.

S7, with 20 atoms in the cell that was calculated:
P1; a 3.641, b 7.452, c 17.803, α 82.2, β 89.9, γ 90.0
Li 0.206 0.732 0.308
Li 0.705 0.929 0.464
Li 0.207 0.252 0.293
Li 0.705 0.449 0.449
Cr 0.707 0.040 0.138
Cr 0.707 0.869 0.864
Cr 0.204 0.141 0.618
Cr 0.207 0.314 0.892
As 0.707 0.553 0.829
As 0.206 0.630 0.927
Br 0.706 0.108 0.965
Br 0.706 0.491 0.299
Br 0.706 0.992 0.299
Br 0.207 0.280 0.135
Br 0.205 0.690 0.458
Br 0.207 0.807 0.132
Br 0.205 0.189 0.458
Br 0.207 0.076 0.792
Br 0.704 0.375 0.625
Br 0.704 0.902 0.622
Li has 5 or 6 Br at 2.56–2.92 Å; Cr has 5 or 6 As/Br at 2.51–2.83 Å; As–As contacts of 2.63 Å.
Volume 23.93 Å³/atom. Energy +0.3 meV/atom.
By those neighbours, the Li polyhedra share corners and edges with one another and form sheets; the Cr polyhedra share edges with one another and form chains and sheets. All the bonds between cations and anions together form sheets.

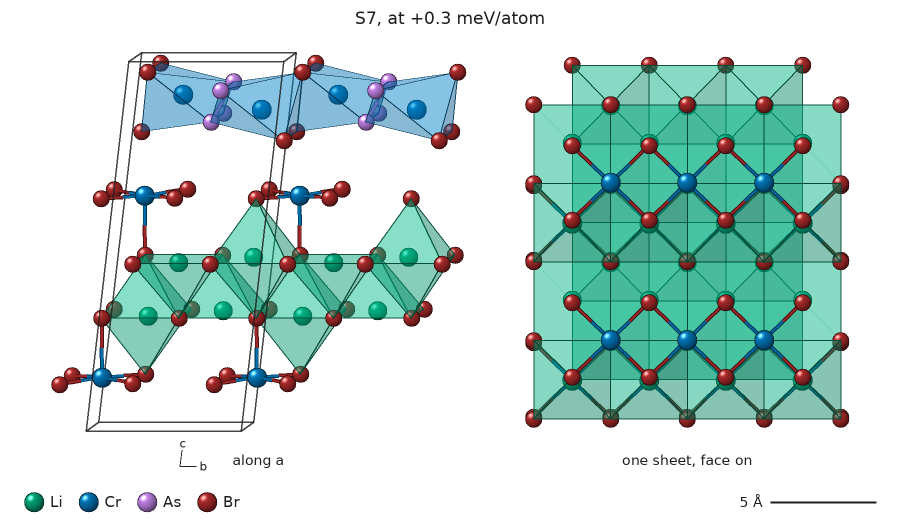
S7, at +0.3 meV/atom, seen along a (left) and as one sheet, face on (right), with its conventional cell outlined. Polyhedra are drawn round Li and Cr where four to nine neighbours enclose it.

S8, with 60 atoms in the cell that was calculated:
P1; a 8.289, b 10.305, c 17.281, α 89.5, β 84.9, γ 71.0
Li 0.312 0.909 0.304
Li 0.610 0.832 0.466
Li 0.659 0.079 0.291
Li 0.956 0.002 0.448
Li 0.978 0.243 0.301
Li 0.279 0.164 0.463
Li 0.324 0.413 0.286
Li 0.625 0.334 0.449
Li 0.647 0.575 0.303
Li 0.944 0.498 0.460
Li 0.993 0.745 0.284
Li 0.291 0.668 0.446
Cr 0.684 0.820 0.129
Cr 0.534 0.779 0.863
Cr 0.584 0.092 0.629
Cr 0.753 0.124 0.882
Cr 0.351 0.153 0.131
Cr 0.211 0.134 0.863
Cr 0.252 0.424 0.619
Cr 0.395 0.440 0.887
Cr 0.019 0.485 0.121
Cr 0.853 0.450 0.868
Cr 0.920 0.757 0.621
Cr 0.072 0.795 0.887
As 0.768 0.883 0.824
As 0.516 0.027 0.921
As 0.477 0.201 0.812
As 0.129 0.373 0.937
As 0.090 0.547 0.829
As 0.839 0.691 0.926
Br 0.336 0.679 0.961
Br 0.652 0.827 0.293
Br 0.985 0.993 0.293
Br 0.364 0.906 0.121
Br 0.618 0.083 0.458
Br 0.674 0.068 0.126
Br 0.284 0.916 0.458
Br 0.269 0.896 0.789
Br 0.596 0.843 0.625
Br 0.907 0.004 0.629
Br 0.013 0.025 0.962
Br 0.319 0.160 0.294
Br 0.651 0.327 0.294
Br 0.030 0.238 0.126
Br 0.284 0.417 0.456
Br 0.341 0.401 0.127
Br 0.952 0.250 0.456
Br 0.941 0.226 0.786
Br 0.262 0.176 0.623
Br 0.573 0.339 0.624
Br 0.665 0.348 0.963
Br 0.985 0.495 0.291
Br 0.319 0.661 0.292
Br 0.697 0.573 0.121
Br 0.951 0.750 0.457
Br 0.008 0.734 0.124
Br 0.618 0.584 0.457
Br 0.593 0.549 0.788
Br 0.929 0.509 0.624
Br 0.239 0.671 0.629
Li has 5 or 6 Br at 2.54–3.03 Å (uncounted ones from 3.12); Cr has 5 or 6 As/Br at 2.52–2.94 Å; As–As contacts of 2.55–2.60 Å.
Volume 23.17 Å³/atom. Energy +0.4 meV/atom.
By those neighbours, the Li polyhedra share corners and edges with one another and form sheets; the Cr polyhedra share edges with one another and form chains and sheets. All the bonds between cations and anions together form sheets.

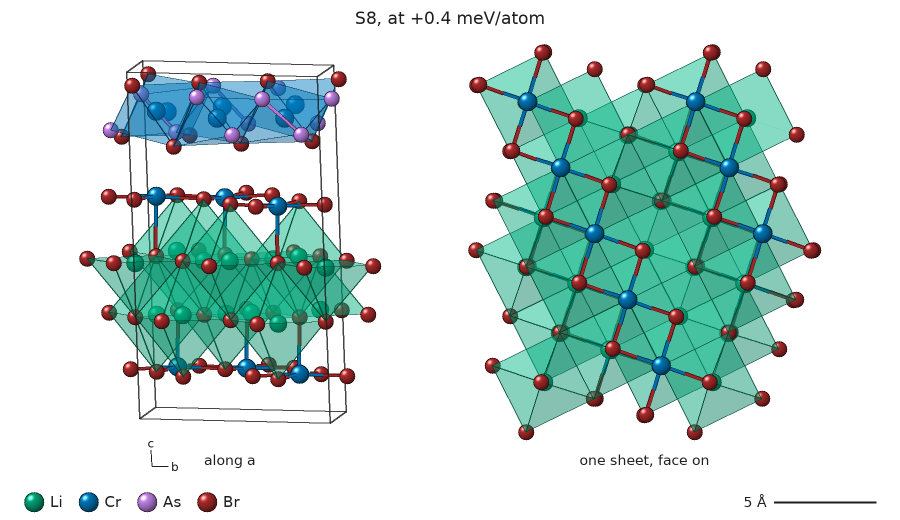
S8, at +0.4 meV/atom, seen along a (left) and as one sheet, face on (right), with its conventional cell outlined. Polyhedra are drawn round Li and Cr where four to nine neighbours enclose it.

S9, with 20 atoms in the cell that was calculated:
P21; a 7.454, b 3.642, c 17.674, α 90.0, β 94.3, γ 90.0
Li 2a 0.649 0.836 0.086
Li 2a 0.869 0.335 0.928
Cr 2a 0.412 0.336 0.240
Cr 2a 0.730 0.337 0.515
As 2a 0.063 0.337 0.549
Br 2a 0.442 0.337 0.413
Br 2a 0.889 0.335 0.079
Br 2a 0.391 0.336 0.080
Br 2a 0.177 0.836 0.244
Br 2a 0.651 0.836 0.245
Li has 6 Br at 2.56–3.04 Å; Cr has 5 or 6 As/Br at 2.51–2.83 Å; As–As contacts of 2.63 Å.
Volume 23.92 Å³/atom. Energy +0.4 meV/atom.
By those neighbours, the Li polyhedra share corners and edges with one another and form sheets; the Cr polyhedra share edges with one another and form chains and sheets. All the bonds between cations and anions together form sheets.

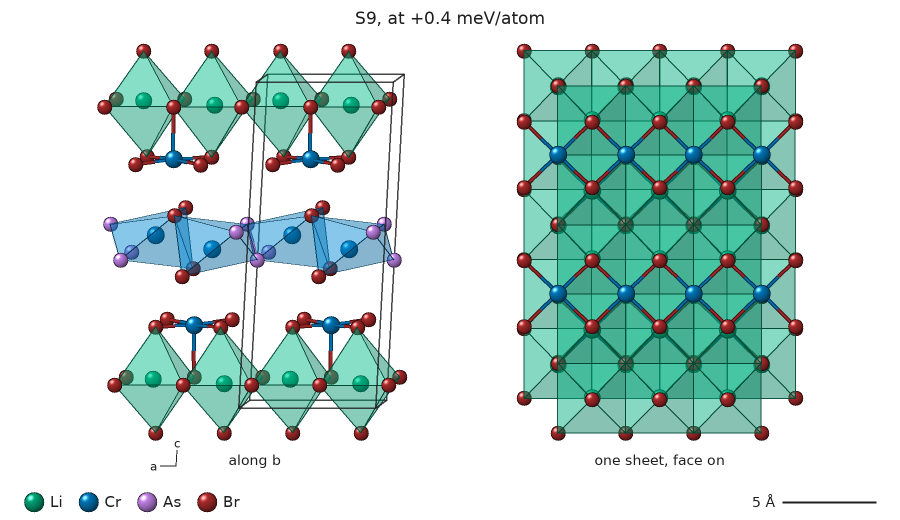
S9, at +0.4 meV/atom, seen along b (left) and as one sheet, face on (right), with its conventional cell outlined. Polyhedra are drawn round Li and Cr where four to nine neighbours enclose it.

S10, with 20 atoms in the cell that was calculated:
P21; a 7.421, b 3.633, c 17.491, α 90.0, β 98.1, γ 90.0
Li 2a 0.164 0.669 0.589
Li 2a 0.357 0.168 0.427
Cr 2a 0.950 0.169 0.744
Cr 2a 0.283 0.162 0.015
As 2a 0.960 0.161 0.049
Br 2a 0.514 0.162 0.910
Br 2a 0.402 0.169 0.581
Br 2a 0.904 0.169 0.581
Br 2a 0.717 0.669 0.748
Br 2a 0.191 0.669 0.751
Li has 6 Br at 2.55–3.04 Å; Cr has 5 or 6 As/Br at 2.52–2.82 Å; As–As contacts of 2.62 Å.
Volume 23.34 Å³/atom. Energy +0.4 meV/atom.
By those neighbours, the Li polyhedra share corners and edges with one another and form sheets; the Cr polyhedra share edges with one another and form chains and sheets. All the bonds between cations and anions together form sheets.

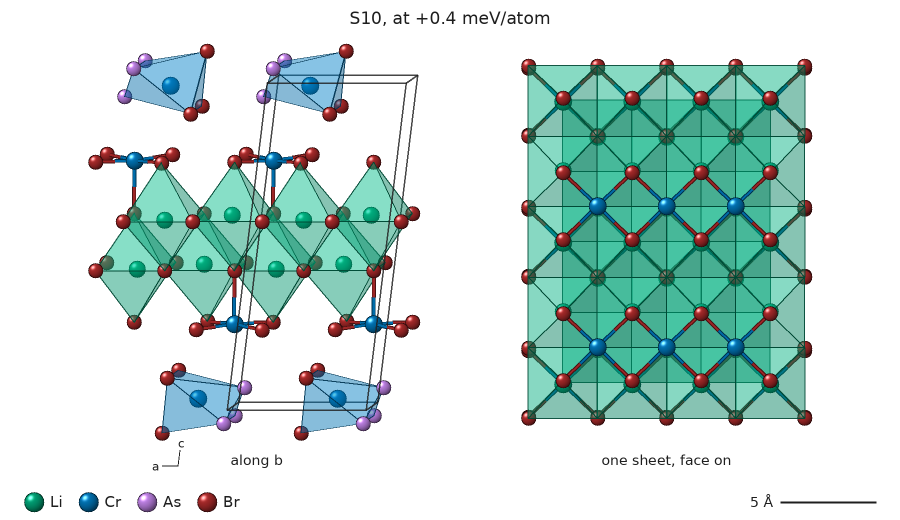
S10, at +0.4 meV/atom, seen along b (left) and as one sheet, face on (right), with its conventional cell outlined. Polyhedra are drawn round Li and Cr where four to nine neighbours enclose it.

S11, with 60 atoms in the cell that was calculated:
P1; a 8.291, b 10.307, c 17.983, α 73.7, β 89.4, γ 71.0
Li 0.301 0.869 0.412
Li 0.664 0.699 0.572
Li 0.629 0.024 0.423
Li 0.992 0.854 0.583
Li 0.970 0.203 0.409
Li 0.333 0.031 0.572
Li 0.295 0.358 0.425
Li 0.658 0.186 0.586
Li 0.636 0.537 0.409
Li 0.999 0.366 0.570
Li 0.960 0.693 0.423
Li 0.324 0.521 0.587
Cr 0.927 0.040 0.244
Cr 0.738 0.522 0.985
Cr 0.366 0.684 0.751
Cr 0.554 0.203 0.010
Cr 0.595 0.367 0.253
Cr 0.415 0.877 0.985
Cr 0.032 0.023 0.743
Cr 0.196 0.523 0.004
Cr 0.262 0.701 0.252
Cr 0.095 0.203 0.991
Cr 0.698 0.357 0.742
Cr 0.876 0.848 0.010
As 0.182 0.792 0.947
As 0.110 0.934 0.048
As 0.859 0.126 0.951
As 0.819 0.245 0.060
As 0.473 0.480 0.935
As 0.432 0.600 0.044
Br 0.611 0.927 0.084
Br 0.630 0.781 0.416
Br 0.965 0.949 0.414
Br 0.606 0.122 0.250
Br 0.664 0.943 0.579
Br 0.251 0.953 0.244
Br 0.328 0.775 0.581
Br 0.680 0.798 0.911
Br 0.043 0.771 0.751
Br 0.687 0.602 0.745
Br 0.283 0.256 0.086
Br 0.298 0.114 0.417
Br 0.632 0.282 0.416
Br 0.273 0.455 0.249
Br 0.330 0.276 0.579
Br 0.917 0.286 0.248
Br 0.995 0.109 0.580
Br 0.357 0.144 0.911
Br 0.710 0.104 0.751
Br 0.354 0.934 0.747
Br 0.935 0.581 0.085
Br 0.964 0.448 0.416
Br 0.299 0.615 0.416
Br 0.940 0.789 0.248
Br 0.995 0.610 0.578
Br 0.583 0.619 0.244
Br 0.661 0.442 0.579
Br 0.009 0.469 0.909
Br 0.376 0.438 0.748
Br 0.021 0.268 0.747
Li has 6 Br at 2.53–3.03 Å; Cr has 5 or 6 As/Br at 2.52–2.93 Å; As–As contacts of 2.55–2.60 Å.
Volume 23.16 Å³/atom. Energy +0.6 meV/atom.
By those neighbours, the Li polyhedra share corners and edges with one another and form sheets; the Cr polyhedra share edges with one another and form chains and sheets. All the bonds between cations and anions together form sheets.

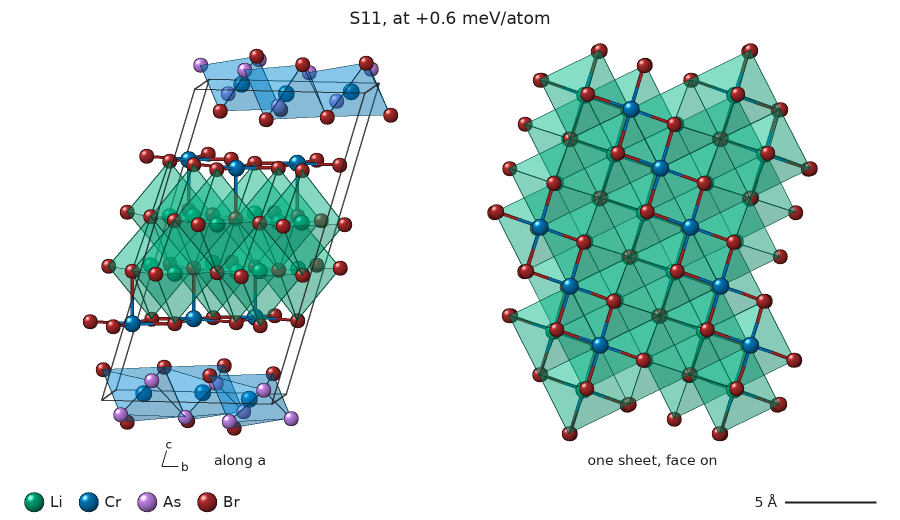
S11, at +0.6 meV/atom, seen along a (left) and as one sheet, face on (right), with its conventional cell outlined. Polyhedra are drawn round Li and Cr where four to nine neighbours enclose it.

S12, with 20 atoms in the cell that was calculated:
Cm; a 20.988, b 3.641, c 13.371, α 90.0, β 111.3, γ 90.0
Li 2a 0.808 0.000 0.329
Li 2a 0.752 0.000 0.572
Li 2a 0.689 0.000 0.800
Li 2a 0.761 0.000 0.068
Cr 2a 0.864 0.500 0.825
Cr 2a 0.542 0.500 0.833
Cr 2a 0.644 0.500 0.293
Cr 2a 0.964 0.500 0.347
As 2a 0.590 0.000 0.386
As 2a 0.517 0.500 0.251
Br 2a 0.676 0.000 0.185
Br 2a 0.768 0.500 0.442
Br 2a 0.935 0.000 0.458
Br 2a 0.720 0.500 0.684
Br 2a 0.849 0.000 0.947
Br 2a 0.884 0.000 0.705
Br 2a 0.686 0.500 0.941
Br 2a 0.514 0.000 0.944
Br 2a 0.838 0.500 0.203
Br 2a 0.555 0.000 0.709
Li has 5 or 6 Br at 2.59–2.87 Å; Cr has 5 or 6 As/Br at 2.50–2.98 Å; As–As contacts of 2.62 Å.
Volume 23.80 Å³/atom. Energy +0.7 meV/atom.
By those neighbours, the Li polyhedra share corners, edges and faces with one another and form sheets; the Cr polyhedra share corners and edges with one another and form chains. All the bonds between cations and anions together form a three-dimensional network.

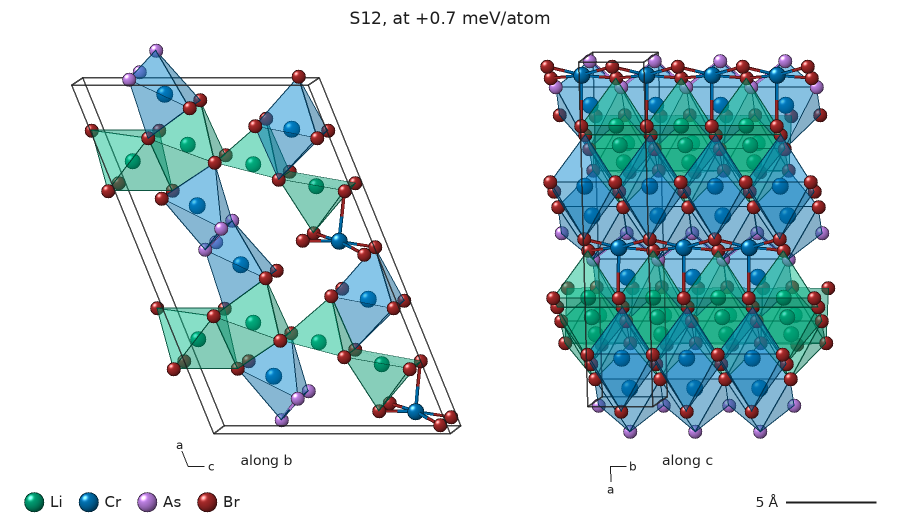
S12, at +0.7 meV/atom, seen along b (left) and along c (right), with its conventional cell outlined. Polyhedra are drawn round Li and Cr where four to nine neighbours enclose it.

S13, with 20 atoms in the cell that was calculated:
Pm; a 7.592, b 3.645, c 17.181, α 90.0, β 92.6, γ 90.0
Li 1a 0.883 0.000 0.588
Li 1b 0.655 0.500 0.747
Li 1a 0.367 0.000 0.564
Li 1b 0.136 0.500 0.726
Cr 1b 0.059 0.500 0.070
Cr 1b 0.609 0.500 0.410
Cr 1a 0.846 0.000 0.234
Cr 1a 0.438 0.000 0.907
As 1b 0.191 0.500 0.939
As 1a 0.307 0.000 0.039
Br 1b 0.612 0.500 0.240
Br 1b 0.670 0.500 0.898
Br 1a 0.386 0.000 0.751
Br 1a 0.376 0.000 0.409
Br 1a 0.899 0.000 0.739
Br 1a 0.847 0.000 0.412
Br 1b 0.084 0.500 0.231
Br 1b 0.128 0.500 0.576
Br 1a 0.823 0.000 0.073
Br 1b 0.623 0.500 0.581
Li has 5 or 6 Br at 2.57–3.03 Å; Cr has 6 As/Br at 2.50–3.05 Å; As–As contacts of 2.62 Å.
Volume 23.75 Å³/atom. Energy +0.7 meV/atom.
By those neighbours, the Li polyhedra share corners and edges with one another and form sheets; the Cr polyhedra share edges with one another and form chains. All the bonds between cations and anions together form a three-dimensional network.

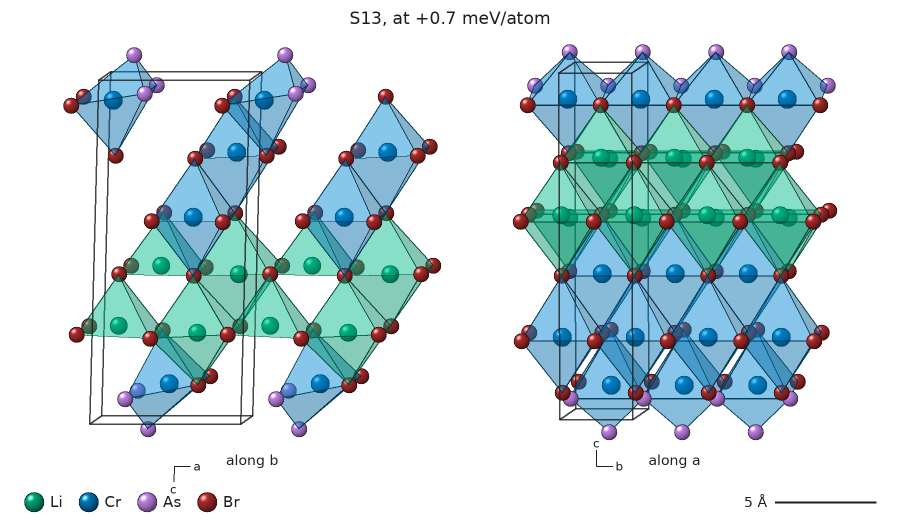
S13, at +0.7 meV/atom, seen along b (left) and along a (right), with its conventional cell outlined. Polyhedra are drawn round Li and Cr.

S14, with 60 atoms in the cell that was calculated:
P1; a 7.408, b 10.937, c 17.689, α 99.9, β 93.5, γ 90.8
Li 0.628 0.244 0.710
Li 0.869 0.362 0.535
Li 0.141 0.239 0.693
Li 0.357 0.366 0.548
Li 0.629 0.576 0.708
Li 0.869 0.693 0.535
Li 0.141 0.572 0.693
Li 0.357 0.697 0.548
Li 0.628 0.910 0.709
Li 0.870 0.027 0.536
Li 0.141 0.905 0.693
Li 0.356 0.032 0.548
Cr 0.915 0.454 0.866
Cr 0.235 0.202 0.140
Cr 0.583 0.150 0.378
Cr 0.772 0.023 0.114
Cr 0.914 0.787 0.865
Cr 0.258 0.548 0.142
Cr 0.583 0.482 0.370
Cr 0.791 0.355 0.119
Cr 0.915 0.120 0.864
Cr 0.216 0.870 0.134
Cr 0.582 0.817 0.379
Cr 0.748 0.679 0.115
As 0.568 0.208 0.176
As 0.440 0.012 0.076
As 0.591 0.519 0.188
As 0.459 0.351 0.080
As 0.548 0.873 0.174
As 0.417 0.702 0.068
Br 0.945 0.169 0.037
Br 0.884 0.407 0.701
Br 0.386 0.407 0.700
Br 0.676 0.285 0.868
Br 0.111 0.196 0.539
Br 0.153 0.290 0.869
Br 0.614 0.195 0.539
Br 0.059 0.058 0.212
Br 0.348 0.313 0.373
Br 0.819 0.316 0.370
Br 0.943 0.504 0.039
Br 0.884 0.741 0.701
Br 0.386 0.741 0.700
Br 0.675 0.619 0.867
Br 0.111 0.529 0.539
Br 0.152 0.623 0.869
Br 0.613 0.528 0.537
Br 0.081 0.393 0.212
Br 0.346 0.647 0.373
Br 0.820 0.652 0.373
Br 0.922 0.833 0.038
Br 0.885 0.074 0.701
Br 0.386 0.074 0.701
Br 0.676 0.953 0.867
Br 0.111 0.862 0.540
Br 0.152 0.956 0.869
Br 0.613 0.862 0.540
Br 0.056 0.723 0.210
Br 0.346 0.981 0.374
Br 0.818 0.983 0.372
Li has 5 or 6 Br at 2.54–3.06 Å (uncounted ones from 3.07); Cr has 5 or 6 As/Br at 2.51–3.02 Å; As–As contacts of 2.55–2.65 Å.
Volume 23.48 Å³/atom. Energy +0.8 meV/atom.
By those neighbours, the Li polyhedra share corners and edges with one another and form sheets; the Cr polyhedra share corners and edges with one another and form chains and sheets. All the bonds between cations and anions together form sheets.

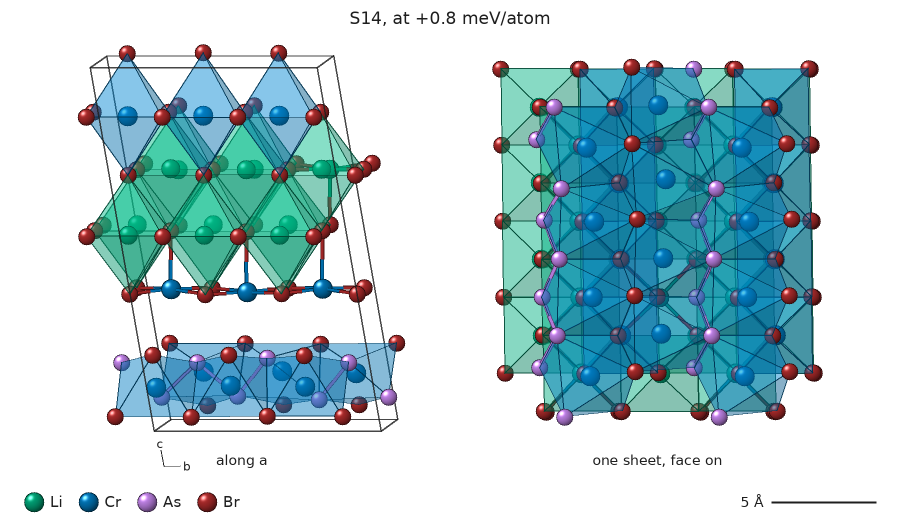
S14, at +0.8 meV/atom, seen along a (left) and as one sheet, face on (right), with its conventional cell outlined. Polyhedra are drawn round Li and Cr where four to nine neighbours enclose it.

S15, with 20 atoms in the cell that was calculated:
Cm; a 20.906, b 3.644, c 13.052, α 90.0, β 105.1, γ 90.0
Li 2a 0.064 0.000 0.966
Li 2a 0.005 0.000 0.212
Li 2a 0.064 0.000 0.466
Li 2a 0.123 0.000 0.719
Cr 2a 0.414 0.000 0.490
Cr 2a 0.402 0.000 0.967
Cr 2a 0.226 0.500 0.965
Cr 2a 0.214 0.500 0.442
As 2a 0.324 0.500 0.398
As 2a 0.305 0.000 0.533
Br 2a 0.373 0.500 0.085
Br 2a 0.483 0.000 0.346
Br 2a 0.035 0.500 0.091
Br 2a 0.425 0.500 0.847
Br 2a 0.093 0.500 0.841
Br 2a 0.203 0.000 0.085
Br 2a 0.140 0.000 0.331
Br 2a 0.255 0.000 0.846
Br 2a 0.488 0.500 0.600
Br 2a 0.145 0.500 0.586
Li has 6 Br at 2.59–2.91 Å; Cr has 5 or 6 As/Br at 2.50–2.82 Å; As–As contacts of 2.63 Å.
Volume 24.00 Å³/atom. Energy +0.8 meV/atom.
By those neighbours, the Li polyhedra share corners, edges and faces with one another and form sheets; the Cr polyhedra share edges with one another and form chains. All the bonds between cations and anions together form a three-dimensional network.

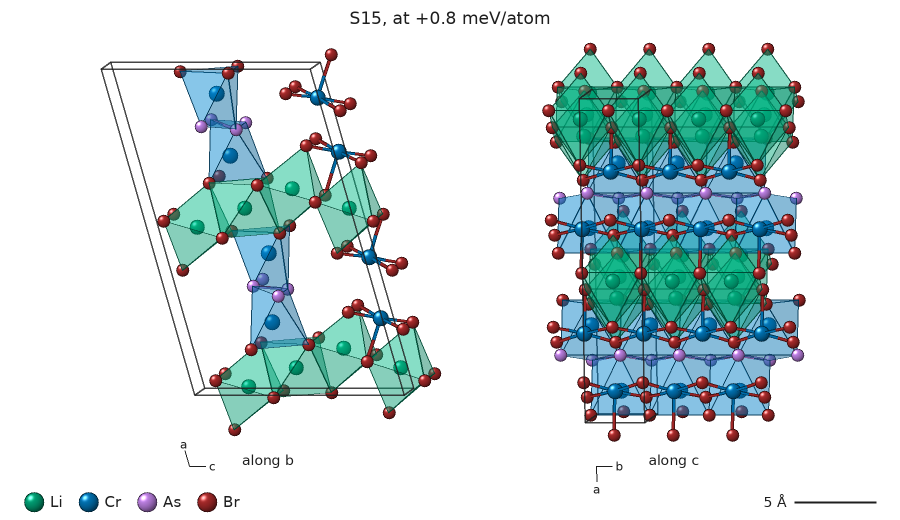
S15, at +0.8 meV/atom, seen along b (left) and along c (right), with its conventional cell outlined. Polyhedra are drawn round Li and Cr where four to nine neighbours enclose it.

S16, with 60 atoms in the cell that was calculated:
P1; a 10.613, b 10.952, c 12.586, α 97.6, β 95.0, γ 100.8
Li 0.246 0.041 0.043
Li 0.000 0.960 0.794
Li 0.755 0.210 0.542
Li 0.492 0.122 0.292
Li 0.247 0.375 0.042
Li 0.001 0.295 0.793
Li 0.746 0.541 0.543
Li 0.480 0.450 0.299
Li 0.246 0.707 0.044
Li 0.012 0.632 0.787
Li 0.737 0.872 0.544
Li 0.491 0.787 0.293
Cr 0.041 0.762 0.523
Cr 0.564 0.927 0.045
Cr 0.929 0.155 0.042
Cr 0.441 0.992 0.571
Cr 0.051 0.090 0.515
Cr 0.565 0.261 0.044
Cr 0.928 0.488 0.042
Cr 0.451 0.320 0.563
Cr 0.070 0.438 0.515
Cr 0.564 0.594 0.045
Cr 0.928 0.821 0.042
Cr 0.422 0.644 0.571
As 0.213 0.964 0.612
As 0.267 0.783 0.479
As 0.225 0.299 0.607
As 0.279 0.118 0.474
As 0.199 0.651 0.623
As 0.293 0.431 0.463
Br 0.459 0.057 0.925
Br 0.891 0.087 0.664
Br 0.131 0.837 0.910
Br 0.360 0.913 0.179
Br 0.034 0.692 0.161
Br 0.808 0.949 0.926
Br 0.557 0.857 0.678
Br 0.685 0.133 0.161
Br 0.935 0.225 0.409
Br 0.601 0.995 0.423
Br 0.459 0.390 0.925
Br 0.900 0.423 0.661
Br 0.132 0.169 0.907
Br 0.361 0.245 0.176
Br 0.034 0.025 0.161
Br 0.809 0.282 0.925
Br 0.574 0.196 0.678
Br 0.683 0.467 0.161
Br 0.927 0.555 0.408
Br 0.613 0.328 0.421
Br 0.458 0.723 0.926
Br 0.879 0.754 0.665
Br 0.133 0.502 0.908
Br 0.360 0.579 0.178
Br 0.035 0.359 0.160
Br 0.809 0.615 0.925
Br 0.565 0.527 0.678
Br 0.683 0.800 0.161
Br 0.918 0.886 0.408
Br 0.592 0.659 0.426
Li has 5 or 6 As/Br at 2.59–2.98 Å; Cr has 5 or 6 As/Br at 2.48–2.85 Å; As–As contacts of 2.54–2.63 Å.
Volume 23.58 Å³/atom. Energy +1.1 meV/atom.
By those neighbours, the Li polyhedra share corners and edges with one another and form sheets; the Cr polyhedra share edges with one another and form chains. All the bonds between cations and anions together form a three-dimensional network.

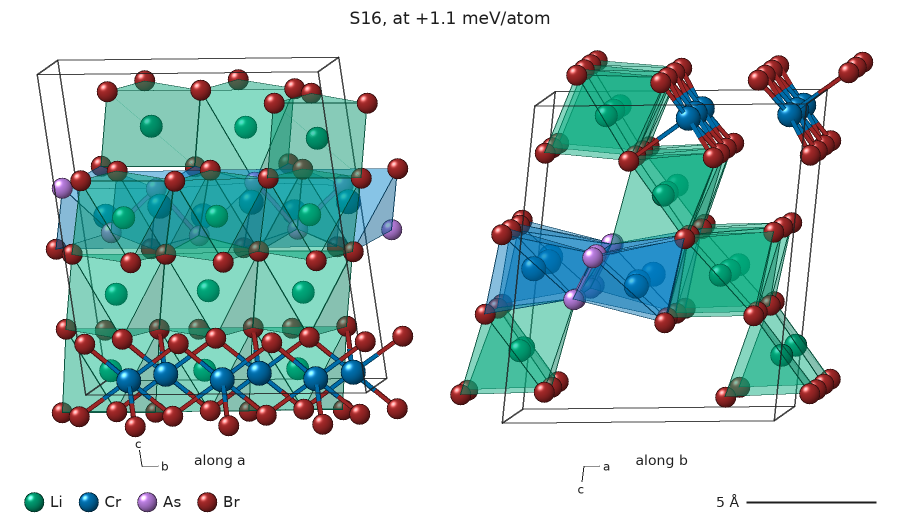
S16, at +1.1 meV/atom, seen along a (left) and along b (right), with its conventional cell outlined. Polyhedra are drawn round Li and Cr where four to nine neighbours enclose it.

S17, with 40 atoms in the cell that was calculated:
P1; a 7.295, b 7.388, c 17.320, α 98.5, β 94.3, γ 91.2
Li 0.425 0.162 0.594
Li 0.145 0.352 0.431
Li 0.424 0.643 0.579
Li 0.144 0.835 0.420
Li 0.927 0.160 0.591
Li 0.647 0.353 0.432
Li 0.926 0.643 0.580
Li 0.646 0.833 0.417
Cr 0.209 0.957 0.761
Cr 0.150 0.283 0.010
Cr 0.364 0.042 0.260
Cr 0.429 0.741 0.993
Cr 0.707 0.954 0.751
Cr 0.640 0.254 0.018
Cr 0.862 0.038 0.250
Cr 0.919 0.713 0.001
As 0.177 0.973 0.053
As 0.364 0.049 0.942
As 0.705 0.946 0.069
As 0.892 0.022 0.958
Br 0.154 0.532 0.918
Br 0.175 0.401 0.587
Br 0.176 0.904 0.590
Br 0.453 0.719 0.755
Br 0.395 0.594 0.424
Br 0.463 0.194 0.757
Br 0.395 0.092 0.424
Br 0.416 0.479 0.091
Br 0.109 0.802 0.251
Br 0.119 0.275 0.256
Br 0.653 0.516 0.920
Br 0.676 0.401 0.588
Br 0.676 0.903 0.587
Br 0.952 0.720 0.755
Br 0.895 0.595 0.424
Br 0.962 0.194 0.760
Br 0.895 0.091 0.421
Br 0.916 0.463 0.093
Br 0.607 0.801 0.254
Br 0.618 0.276 0.256
Li has 6 Br at 2.52–3.00 Å; Cr has 5 or 6 As/Br at 2.51–2.92 Å; As–As contacts of 2.55–2.61 Å.
Volume 23.00 Å³/atom. Energy +1.3 meV/atom.
By those neighbours, the Li polyhedra share corners and edges with one another and form sheets; the Cr polyhedra share edges with one another and form chains and sheets. All the bonds between cations and anions together form sheets.

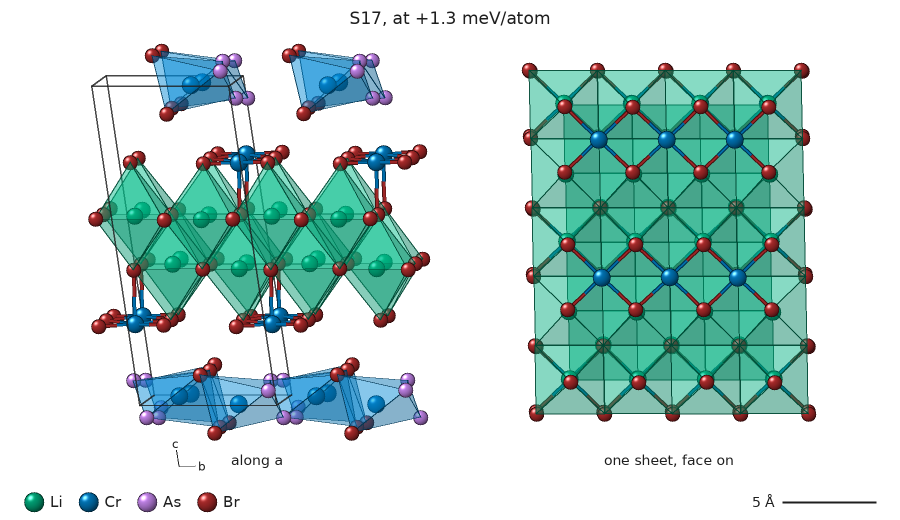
S17, at +1.3 meV/atom, seen along a (left) and as one sheet, face on (right), with its conventional cell outlined. Polyhedra are drawn round Li and Cr where four to nine neighbours enclose it.

S18, with 60 atoms in the cell that was calculated:
P-1; a 8.306, b 10.328, c 18.123, α 92.2, β 102.4, γ 109.0
Li 2i 0.632 0.275 0.929
Li 2i 0.721 0.558 0.087
Li 2i 0.945 0.109 0.913
Li 2i 0.035 0.392 0.072
Li 2i 0.298 0.942 0.929
Li 2i 0.387 0.224 0.086
Cr 2i 0.201 0.155 0.758
Cr 2i 0.903 0.650 0.486
Cr 2i 0.132 0.178 0.242
Cr 2i 0.535 0.489 0.759
Cr 2i 0.227 0.005 0.488
Cr 2i 0.452 0.666 0.508
As 2i 0.128 0.570 0.442
As 2i 0.424 0.888 0.450
As 2i 0.250 0.774 0.548
Br 2i 0.427 0.456 0.587
Br 2i 0.956 0.358 0.920
Br 2i 0.621 0.525 0.920
Br 2i 0.875 0.070 0.755
Br 2i 0.711 0.309 0.080
Br 2i 0.520 0.240 0.752
Br 2i 0.045 0.142 0.080
Br 2i 0.225 0.219 0.415
Br 2i 0.146 0.426 0.246
Br 2i 0.791 0.596 0.244
Br 2i 0.096 0.125 0.585
Br 2i 0.622 0.025 0.920
Br 2i 0.288 0.191 0.919
Br 2i 0.542 0.737 0.755
Br 2i 0.187 0.907 0.753
Li has 5 or 6 Br at 2.54–3.06 Å (uncounted ones from 3.09); Cr has 5 or 6 As/Br at 2.50–3.04 Å (uncounted ones from 3.04); As–As contacts of 2.57–2.65 Å.
Volume 23.77 Å³/atom. Energy +1.5 meV/atom.
By those neighbours, the Li polyhedra share corners and edges with one another and form sheets; the Cr polyhedra share corners and edges with one another and form sheets. All the bonds between cations and anions together form a three-dimensional network.

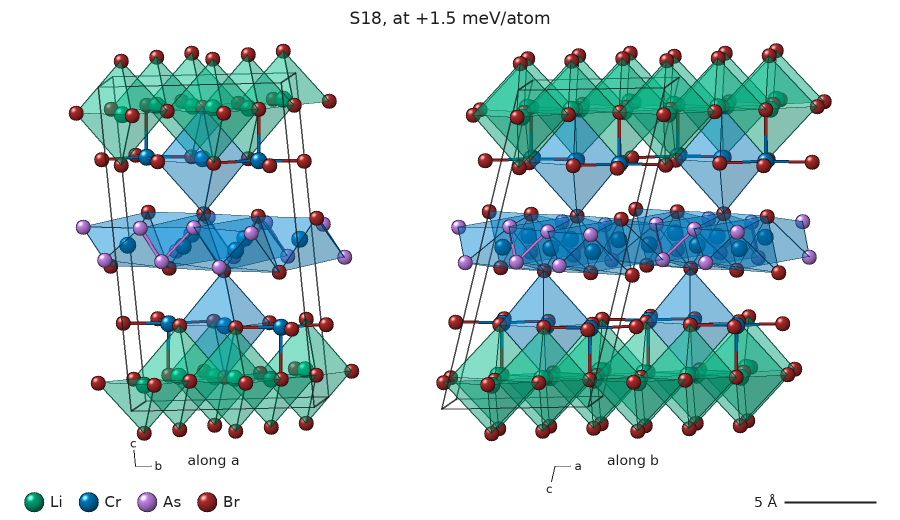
S18, at +1.5 meV/atom, seen along a (left) and along b (right), with its conventional cell outlined. Polyhedra are drawn round Li and Cr where four to nine neighbours enclose it.

S19, with 60 atoms in the cell that was calculated:
P1; a 3.641, b 18.261, c 22.156, α 109.5, β 90.6, γ 92.5
Li 0.496 0.306 0.845
Li 0.038 0.470 0.973
Li 0.489 0.293 0.012
Li 0.026 0.449 0.137
Li 0.485 0.302 0.509
Li 0.024 0.463 0.636
Li 0.486 0.287 0.678
Li 0.026 0.448 0.804
Li 0.485 0.300 0.176
Li 0.021 0.456 0.301
Li 0.472 0.280 0.341
Li 0.014 0.444 0.469
Cr 0.963 0.131 0.881
Cr 0.076 0.869 0.071
Cr 0.591 0.632 0.103
Cr 0.428 0.880 0.242
Cr 0.950 0.129 0.546
Cr 0.016 0.860 0.728
Cr 0.561 0.620 0.767
Cr 0.541 0.887 0.923
Cr 0.918 0.117 0.210
Cr 0.962 0.862 0.391
Cr 0.547 0.618 0.432
Cr 0.487 0.889 0.585
As 0.900 0.815 0.160
As 0.604 0.934 0.153
As 0.017 0.824 0.830
As 0.540 0.923 0.821
As 0.962 0.826 0.492
As 0.485 0.925 0.484
Br 0.063 0.964 0.001
Br 0.995 0.295 0.926
Br 0.987 0.294 0.093
Br 0.456 0.122 0.800
Br 0.536 0.460 0.055
Br 0.467 0.128 0.959
Br 0.532 0.459 0.888
Br 0.542 0.790 0.988
Br 0.084 0.628 0.023
Br 0.092 0.627 0.181
Br 0.010 0.964 0.666
Br 0.986 0.293 0.593
Br 0.991 0.294 0.760
Br 0.443 0.121 0.466
Br 0.524 0.457 0.721
Br 0.455 0.126 0.625
Br 0.519 0.456 0.554
Br 0.494 0.786 0.648
Br 0.055 0.623 0.689
Br 0.068 0.629 0.848
Br 0.962 0.959 0.325
Br 0.974 0.289 0.259
Br 0.978 0.291 0.425
Br 0.417 0.122 0.133
Br 0.514 0.455 0.387
Br 0.425 0.121 0.291
Br 0.523 0.455 0.221
Br 0.441 0.786 0.313
Br 0.042 0.622 0.354
Br 0.053 0.627 0.513
Li has 5 or 6 Br at 2.52–3.06 Å (uncounted ones from 3.12); Cr has 5 or 6 As/Br at 2.51–2.96 Å; As–As contacts of 2.51–2.62 Å.
Volume 23.12 Å³/atom. Energy +1.5 meV/atom.
By those neighbours, the Li polyhedra share corners and edges with one another and form sheets; the Cr polyhedra share edges with one another and form chains and sheets. All the bonds between cations and anions together form sheets.

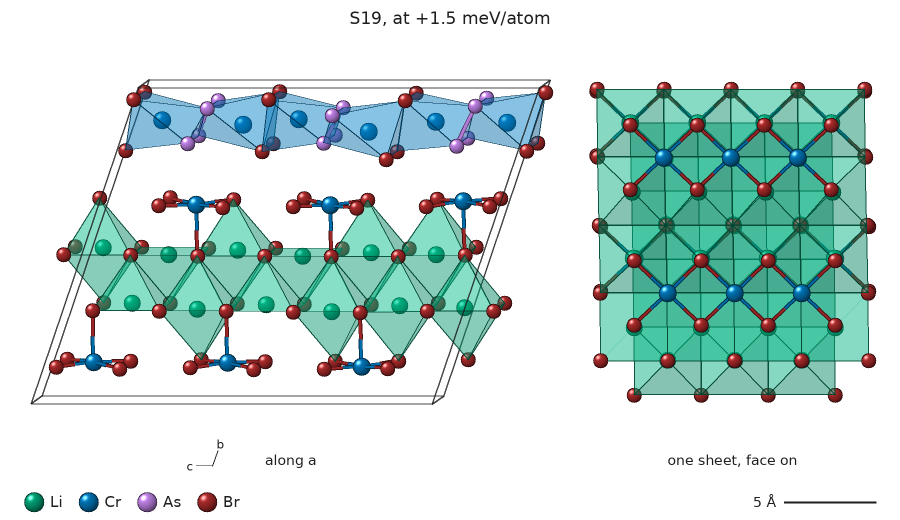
S19, at +1.5 meV/atom, seen along a (left) and as one sheet, face on (right), with its conventional cell outlined. Polyhedra are drawn round Li and Cr where four to nine neighbours enclose it.

S20, with 60 atoms in the cell that was calculated:
P-1; a 8.308, b 10.330, c 18.002, α 95.5, β 98.8, γ 109.0
Li 2i 0.880 0.231 0.088
Li 2i 0.473 0.603 0.928
Li 2i 0.546 0.897 0.087
Li 2i 0.139 0.270 0.928
Li 2i 0.195 0.064 0.072
Li 2i 0.789 0.436 0.913
Cr 2i 0.938 0.529 0.242
Cr 2i 0.239 0.511 0.512
Cr 2i 0.605 0.196 0.242
Cr 2i 0.916 0.157 0.514
Cr 2i 0.729 0.138 0.760
Cr 2i 0.443 0.161 0.491
As 2i 0.799 0.750 0.548
As 2i 0.474 0.413 0.550
As 2i 0.814 0.902 0.442
Br 2i 0.011 0.582 0.415
Br 2i 0.203 0.315 0.079
Br 2i 0.871 0.481 0.081
Br 2i 0.617 0.444 0.245
Br 2i 0.932 0.282 0.247
Br 2i 0.691 0.239 0.415
Br 2i 0.869 0.981 0.079
Br 2i 0.538 0.148 0.080
Br 2i 0.284 0.111 0.245
Br 2i 0.465 0.352 0.921
Br 2i 0.597 0.948 0.246
Br 2i 0.797 0.186 0.920
Br 2i 0.659 0.088 0.587
Br 2i 0.736 0.385 0.753
Br 2i 0.050 0.222 0.756
Li has 6 Br at 2.54–3.05 Å; Cr has 5 or 6 As/Br at 2.50–3.04 Å (uncounted ones from 3.04); As–As contacts of 2.57–2.65 Å.
Volume 23.76 Å³/atom. Energy +1.5 meV/atom.
By those neighbours, the Li polyhedra share corners and edges with one another and form sheets; the Cr polyhedra share corners and edges with one another and form sheets. All the bonds between cations and anions together form a three-dimensional network.

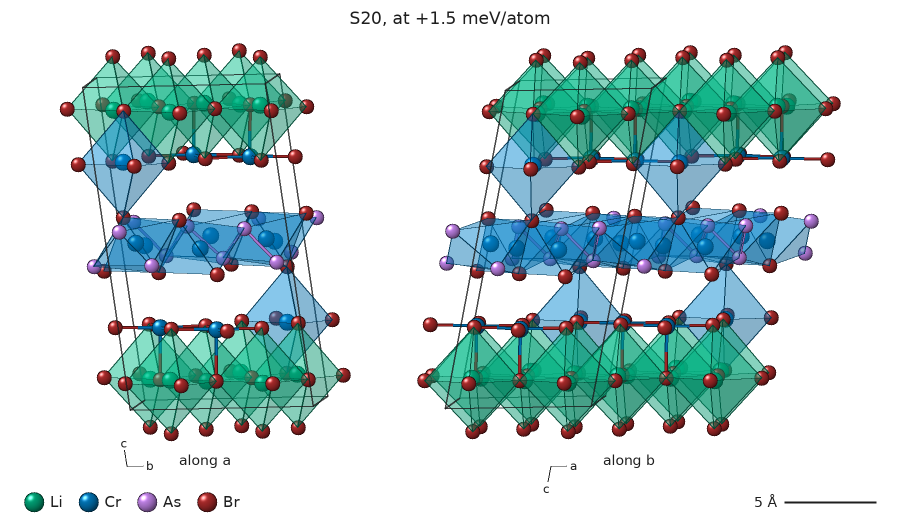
S20, at +1.5 meV/atom, seen along a (left) and along b (right), with its conventional cell outlined. Polyhedra are drawn round Li and Cr where four to nine neighbours enclose it.

S21, with 20 atoms in the cell that was calculated:
Cm; a 20.953, b 3.643, c 12.547, α 90.0, β 94.4, γ 90.0
Li 2a 0.298 0.000 0.333
Li 2a 0.195 0.000 0.576
Li 2a 0.188 0.000 0.832
Li 2a 0.303 0.000 0.073
Cr 2a 0.032 0.500 0.813
Cr 2a 0.358 0.500 0.826
Cr 2a 0.451 0.500 0.350
Cr 2a 0.141 0.500 0.296
As 2a 0.070 0.000 0.388
As 2a 0.022 0.500 0.254
Br 2a 0.351 0.500 0.207
Br 2a 0.402 0.000 0.460
Br 2a 0.236 0.500 0.447
Br 2a 0.143 0.500 0.689
Br 2a 0.081 0.000 0.935
Br 2a 0.475 0.500 0.703
Br 2a 0.250 0.500 0.948
Br 2a 0.410 0.000 0.947
Br 2a 0.193 0.000 0.188
Br 2a 0.309 0.000 0.704
Li has 5 or 6 Br at 2.60–3.10 Å; Cr has 5 or 6 As/Br at 2.49–2.99 Å; As–As contacts of 2.63 Å.
Volume 23.87 Å³/atom. Energy +1.6 meV/atom.

S22, with 20 atoms in the cell that was calculated:
Cm; a 35.491, b 3.639, c 7.467, α 90.0, β 97.8, γ 90.0
Li 2a 0.404 0.500 0.676
Li 2a 0.490 0.000 0.463
Li 2a 0.411 0.500 0.166
Li 2a 0.482 0.000 0.974
Cr 2a 0.325 0.000 0.368
Cr 2a 0.191 0.500 0.038
Cr 2a 0.067 0.000 0.779
Cr 2a 0.203 0.000 0.594
As 2a 0.173 0.500 0.353
As 2a 0.222 0.000 0.278
Br 2a 0.239 0.500 0.798
Br 2a 0.406 0.000 0.920
Br 2a 0.406 0.000 0.419
Br 2a 0.322 0.500 0.133
Br 2a 0.486 0.500 0.718
Br 2a 0.324 0.500 0.602
Br 2a 0.486 0.500 0.221
Br 2a 0.152 0.000 0.836
Br 2a 0.069 0.500 0.542
Br 2a 0.068 0.500 0.015
Li has 5 or 6 Br at 2.56–3.00 Å; Cr has 5 or 6 As/Br at 2.51–3.02 Å; As–As contacts of 2.63 Å.
Volume 23.89 Å³/atom. Energy +1.6 meV/atom.

S23, with 40 atoms in the cell that was calculated:
P1; a 7.320, b 7.353, c 17.419, α 98.4, β 93.4, γ 91.2
Li 0.934 0.555 0.592
Li 0.647 0.753 0.416
Li 0.932 0.070 0.591
Li 0.652 0.257 0.431
Li 0.429 0.552 0.578
Li 0.164 0.753 0.418
Li 0.428 0.064 0.578
Li 0.164 0.255 0.430
Cr 0.208 0.870 0.758
Cr 0.134 0.194 0.007
Cr 0.884 0.446 0.260
Cr 0.412 0.652 0.991
Cr 0.704 0.866 0.750
Cr 0.617 0.164 0.014
Cr 0.879 0.946 0.254
Cr 0.899 0.626 0.995
As 0.150 0.884 0.049
As 0.346 0.959 0.940
As 0.685 0.857 0.064
As 0.874 0.937 0.954
Br 0.140 0.443 0.916
Br 0.682 0.811 0.587
Br 0.682 0.311 0.586
Br 0.451 0.630 0.754
Br 0.907 0.002 0.422
Br 0.461 0.106 0.755
Br 0.908 0.506 0.424
Br 0.397 0.389 0.089
Br 0.642 0.192 0.257
Br 0.642 0.690 0.255
Br 0.637 0.426 0.918
Br 0.180 0.812 0.589
Br 0.180 0.310 0.586
Br 0.950 0.631 0.754
Br 0.407 0.004 0.424
Br 0.960 0.106 0.757
Br 0.407 0.505 0.424
Br 0.894 0.375 0.088
Br 0.121 0.198 0.256
Br 0.120 0.702 0.253
Li has 6 Br at 2.52–3.05 Å; Cr has 5 or 6 As/Br at 2.49–2.95 Å; As–As contacts of 2.56–2.61 Å.
Volume 23.14 Å³/atom. Energy +1.9 meV/atom.

S24, with 20 atoms in the cell that was calculated:
P1; a 3.634, b 7.447, c 17.566, α 94.3, β 95.4, γ 90.0
Li 0.270 0.225 0.693
Li 0.698 0.444 0.535
Li 0.277 0.742 0.708
Li 0.705 0.962 0.550
Cr 0.848 0.510 0.865
Cr 0.506 0.317 0.139
Cr 0.124 0.676 0.379
Cr 0.995 0.865 0.113
As 0.521 0.653 0.172
As 0.976 0.527 0.074
Br 0.463 0.031 0.040
Br 0.774 0.483 0.701
Br 0.774 0.983 0.702
Br 0.351 0.278 0.871
Br 0.200 0.703 0.541
Br 0.349 0.747 0.867
Br 0.200 0.203 0.540
Br 0.042 0.156 0.215
Br 0.623 0.439 0.375
Br 0.620 0.909 0.371
Li has 5 or 6 Br at 2.56–2.92 Å; Cr has 5 or 6 As/Br at 2.52–2.86 Å; As–As contacts of 2.62 Å.
Volume 23.59 Å³/atom. Energy +2.1 meV/atom.

S25, with 40 atoms in the cell that was calculated:
P1; a 7.300, b 7.396, c 17.515, α 98.3, β 92.4, γ 91.2
Li 0.940 0.555 0.594
Li 0.668 0.761 0.418
Li 0.937 0.063 0.580
Li 0.671 0.252 0.435
Li 0.438 0.555 0.593
Li 0.169 0.761 0.420
Li 0.435 0.064 0.581
Li 0.172 0.251 0.434
Cr 0.207 0.872 0.759
Cr 0.120 0.193 0.007
Cr 0.903 0.442 0.263
Cr 0.399 0.655 0.987
Cr 0.706 0.869 0.752
Cr 0.610 0.164 0.013
Cr 0.402 0.442 0.262
Cr 0.888 0.627 0.996
As 0.137 0.885 0.048
As 0.337 0.964 0.939
As 0.665 0.857 0.061
As 0.864 0.935 0.953
Br 0.130 0.442 0.917
Br 0.688 0.810 0.590
Br 0.688 0.311 0.589
Br 0.452 0.633 0.756
Br 0.920 0.005 0.428
Br 0.462 0.107 0.757
Br 0.920 0.507 0.428
Br 0.385 0.390 0.089
Br 0.647 0.204 0.261
Br 0.657 0.680 0.259
Br 0.630 0.425 0.920
Br 0.188 0.811 0.592
Br 0.188 0.311 0.589
Br 0.951 0.633 0.756
Br 0.420 0.005 0.428
Br 0.960 0.106 0.759
Br 0.420 0.507 0.427
Br 0.884 0.375 0.090
Br 0.148 0.204 0.261
Br 0.156 0.680 0.258
Li has 5 or 6 Br at 2.53–3.05 Å (uncounted ones from 3.09); Cr has 5 or 6 As/Br at 2.49–3.00 Å; As–As contacts of 2.56–2.61 Å.
Volume 23.36 Å³/atom. Energy +2.1 meV/atom.

S26, with 20 atoms in the cell that was calculated:
P1; a 3.635, b 7.449, c 17.667, α 98.1, β 95.5, γ 90.0
Li 0.212 0.836 0.431
Li 0.786 0.642 0.589
Li 0.218 0.356 0.444
Li 0.793 0.161 0.604
Cr 0.638 0.048 0.274
Cr 0.516 0.721 0.007
Cr 0.365 0.948 0.760
Cr 0.028 0.283 0.034
As 0.497 0.040 0.969
As 0.043 0.964 0.067
Br 0.563 0.484 0.110
Br 0.714 0.597 0.436
Br 0.714 0.095 0.436
Br 0.136 0.281 0.270
Br 0.290 0.400 0.597
Br 0.134 0.809 0.267
Br 0.289 0.902 0.596
Br 0.983 0.518 0.934
Br 0.868 0.186 0.765
Br 0.866 0.715 0.761
Li has 6 Br at 2.55–3.03 Å; Cr has 5 or 6 As/Br at 2.52–2.85 Å; As–As contacts of 2.62 Å.
Volume 23.57 Å³/atom. Energy +2.2 meV/atom.

The lowest state's formation energy from the elements is -1.096 eV per atom. It lies at +90.4 meV/atom against the lowest mixture of the competing phases that were tried. At 0 K in this potential, Li2Cr2AsBr5 is unstable against decomposition into CrBr2, LiBr and CrAs2. In this potential, at 100, 200, 300 and 450 K Li2Cr2AsBr5 is unstable, and would split into CrAs2, CrBr2 and LiBr; at 600, 750 and 900 K it is unstable, and would split into As, CrAs, CrBr2 and LiBr.
